# The orderings of MnVFeCl8 on framework F3

The nominal charges in MnVFeCl8 are Mn +2, V +4, Fe +2 and Cl -1. This lists ways in which its elements can be arranged on one framework, each relaxed, atoms and cell together. These energies come from a learned interatomic potential, not from DFT, and are for static structures at zero pressure.

Framework F3 was taken from state S3. In its cell of 44 atoms, V, Mn and Fe share sites, which gives 34650 arrangements. With the shared sites taken as alike it has space group P-1, and 4 symmetry operations map the cell on itself. 957 distinct ones were relaxed. A lattice cluster expansion proposed most of them, by importance sampling, but every energy is the potential's own.

The mean cell, in Å and degrees: a 6.789, b 11.001, c 13.989, α 96.5, β 102.3, γ 96.1
Its other atoms, in fractional coordinates:
Cl 0.785 0.890 0.656
Cl 0.708 0.095 0.850
Cl 0.295 0.904 0.150
Cl 0.816 0.845 0.211
Cl 0.416 0.655 0.525
Cl 0.665 0.139 0.286
Cl 0.339 0.863 0.716
Cl 0.181 0.156 0.790
Cl 0.557 0.907 0.416
Cl 0.445 0.096 0.584
Cl 0.416 0.149 0.034
Cl 0.457 0.600 0.093
Cl 0.219 0.112 0.346
Cl 0.584 0.344 0.475
Cl 0.584 0.852 0.964
Cl 0.539 0.397 0.908
Cl 0.283 0.388 0.655
Cl 0.207 0.596 0.850
Cl 0.788 0.403 0.149
Cl 0.319 0.345 0.210
Cl 0.914 0.154 0.526
Cl 0.162 0.637 0.284
Cl 0.836 0.362 0.715
Cl 0.681 0.657 0.788
Cl 0.056 0.404 0.416
Cl 0.943 0.594 0.584
Cl 0.912 0.647 0.034
Cl 0.962 0.104 0.092
Cl 0.716 0.610 0.345
Cl 0.085 0.845 0.475
Cl 0.087 0.352 0.967
Cl 0.040 0.898 0.906
The shared sites:
1 0.324 0.123 0.199
2 0.679 0.876 0.802
3 0.554 0.625 0.929
4 0.433 0.875 0.559
5 0.444 0.375 0.070
6 0.567 0.125 0.441
7 0.821 0.625 0.199
8 0.177 0.376 0.802
9 0.057 0.124 0.930
10 0.934 0.375 0.559
11 0.945 0.876 0.070
12 0.066 0.625 0.441

Each line gives the elements on the shared sites in that order, the space group before relaxing if it isn't P1, the number of arrangements that symmetry makes the same as this one, the relaxed volume in Å³/atom, and the energy in meV per atom above the lowest state of MnVFeCl8 that the search found. These are the 100 lowest of the 957, in no order.

V V V Fe Mn Fe Fe Mn Mn Fe Mn V, ×4, 22.88, +8.3
V V Mn Fe Mn Fe Mn Fe Mn V Fe V, ×4, 22.82, +8.2
Mn V Mn V Fe V Fe Fe Mn Fe Mn V, ×4, 22.79, +7.2
V Mn V V Mn Fe V Fe Mn Fe Mn Fe, ×4, 22.85, +7.5
Fe V Mn V Mn V V Mn Fe Fe Mn Fe, ×4, 22.85, +8.1
Fe Mn Mn Fe Mn Fe V V V Fe Mn V, ×4, 22.89, +7.7
Fe Mn V V Mn Fe V Fe Mn Fe Mn V, ×4, 22.83, +8.1
Fe V Mn Fe V Fe Mn Fe Mn V Mn V, ×4, 22.84, +7.9
Fe V Mn V V Fe Fe Mn Mn V Mn Fe, ×4, 22.81, +8.2
V V Mn V Mn Fe Fe V Mn Fe Mn Fe, ×4, 22.80, +0.6
V Fe Fe Fe Mn Fe V Mn Mn V Mn V, ×4, 22.82, +7.5
V Mn V Fe Mn V Fe Fe Mn Fe Mn V, ×4, 22.83, +7.7
Mn Fe Mn V Fe V V Fe Mn Fe Mn V, ×4, 22.81, +8.1
Mn Fe Mn V Mn Fe Fe V Mn V Fe V, ×4, 22.83, +8.1
Fe Mn Fe V Mn Fe V Mn V V Mn Fe, ×4, 22.87, +8.4
V Fe Mn Fe Mn V Fe V Mn Fe Mn V, ×4, 22.78, +1.4
Mn Fe Mn V Mn V V V Mn Fe Fe Fe, ×4, 22.84, +8.2
Fe V Mn Fe Mn V V Mn Fe V Mn Fe, ×4, 22.83, +7.8
Mn Fe Mn V Mn Fe Fe V Mn Fe V V, ×4, 22.87, +8.2
V V Mn V Mn Fe V Fe Mn Fe Mn Fe, ×4, 22.80, +0.7
V V Mn V Mn Fe Mn Fe Mn Fe Fe V, ×4, 22.82, +8.1
V Fe Mn Fe Mn V V Fe Mn Fe Mn V, ×2, 22.77, +1.1
Fe Fe Mn Fe Mn Fe V V Mn V Mn V, P-1, ×2, 22.77, +0.9
Fe Mn Mn Fe Mn V V V Fe Fe Mn V, ×4, 22.86, +8.3
V V Mn Fe Mn Fe Mn Fe Mn Fe V V, ×4, 22.86, +8.4
Fe Mn Fe V Mn Fe Fe V Mn V Mn V, ×4, 22.81, +8.4
Fe Mn V V Mn V Fe Fe Mn V Mn Fe, ×4, 22.82, +8.0
Fe Fe Mn V Fe Fe Mn V Mn V Mn V, ×4, 22.80, +8.0
V Fe Mn V Mn V Fe Fe Mn Fe Mn V, ×4, 22.77, +1.9
Fe V Mn Fe Mn Fe Mn V Mn V V Fe, ×4, 22.86, +7.7
V Mn Mn Fe Mn V V Fe Fe V Mn Fe, ×4, 22.85, +8.2
Fe Fe Mn V Mn V V Mn Fe V Mn Fe, ×4, 22.81, +7.7
Fe V Mn V Mn Fe Mn V Mn V Fe Fe, ×4, 22.84, +7.4
V Mn Mn V Mn Fe Fe Fe Fe V Mn V, ×4, 22.82, +8.2
Fe Mn V V Mn Fe Fe Mn V V Mn Fe, ×2, 22.88, +8.0
V Mn Fe Fe Mn Fe V V Mn V Mn Fe, ×4, 22.87, +8.1
Fe V Mn Fe Mn Fe V Mn Fe V Mn V, ×4, 22.81, +7.3
V Mn Mn V Mn Fe V Fe V Fe Mn Fe, ×4, 22.85, +7.8
Fe V Mn V Fe V Mn V Mn Fe Mn Fe, ×4, 22.86, +7.8
Mn V Mn Fe Fe V V Fe Mn Fe Mn V, ×4, 22.82, +7.6
V Fe Fe Fe Mn V V Mn Mn V Mn Fe, ×4, 22.82, +7.3
Fe V Mn V Mn Fe Fe Fe Mn V Mn V, ×4, 22.77, +1.8
Mn V Mn Fe V Fe Fe V Mn V Mn Fe, ×4, 22.88, +7.8
Mn V Mn Fe V V Fe Fe Mn Fe Mn V, ×4, 22.82, +7.5
V Fe Mn Fe Mn V Mn V Mn Fe V Fe, ×4, 22.87, +7.6
Fe Mn Mn Fe Mn Fe V Fe V V Mn V, ×4, 22.87, +7.8
Fe V Mn Fe Mn V V Fe Mn V Mn Fe, P-1, ×2, 22.79, +1.5
Mn Fe Mn Fe Mn V Fe V Mn V V Fe, ×4, 22.83, +7.3
V V Mn Fe Mn Fe V V Mn Fe Mn Fe, P-1, ×1, 22.82, +0.1
V Mn Fe V Mn Fe V V Mn Fe Mn Fe, ×4, 22.84, +7.7
Fe Fe Mn V Mn Fe V Fe Mn V Mn V, ×4, 22.77, +1.8
Mn Fe Mn V Mn V Fe V Mn Fe Fe V, ×4, 22.81, +8.1
V Fe Mn Fe Fe Fe Mn V Mn V Mn V, ×4, 22.84, +8.4
Fe Mn Mn V Mn V Fe Fe V Fe Mn V, ×4, 22.81, +8.3
V Mn V V Mn V Fe Mn Fe Fe Mn Fe, ×4, 22.88, +8.4
Fe Mn Mn V Mn Fe Fe V V V Mn Fe, ×4, 22.84, +8.2
V Fe Mn V Mn Fe Fe Mn Fe V Mn V, ×4, 22.81, +8.2
Fe Mn Mn V Mn Fe V V Fe Fe Mn V, ×4, 22.83, +7.7
V V Mn Fe Mn V Mn Fe Mn Fe Fe V, ×4, 22.82, +8.4
Fe V Mn Fe Mn Fe Mn V Mn V Fe V, ×4, 22.80, +7.0
Fe V V Fe Mn V Fe Mn Mn V Mn Fe, ×4, 22.84, +8.1
V Fe V V Mn Fe Fe Mn Mn V Mn Fe, ×4, 22.84, +7.7
V Mn Mn Fe Mn Fe V Fe V Fe Mn V, ×4, 22.88, +7.8
V V Mn Fe Mn Fe Mn V Mn Fe V Fe, ×4, 22.90, +8.1
V Mn Mn Fe Mn Fe V V Fe V Mn Fe, ×4, 22.88, +8.4
Fe Fe Mn V Mn V Fe Fe Mn V Mn V, P-1, ×1, 22.76, +2.5
V V Mn Fe Mn Fe Fe Fe Mn V Mn V, P-1, ×2, 22.79, +1.4
Fe V Mn Fe Mn V Fe V Mn Fe Mn V, ×2, 22.79, +1.6
Fe Fe Mn Fe Mn Fe V Mn V V Mn V, ×4, 22.82, +7.0
Fe Mn Fe V Mn V Fe V Mn Fe Mn V, ×4, 22.80, +8.3
Fe Mn Fe Fe Mn V V Fe Mn V Mn V, ×4, 22.84, +8.4
V Mn Fe Fe Mn Fe V V Mn Fe Mn V, ×4, 22.86, +8.1
V Fe Mn Fe Mn Fe V Fe Mn V Mn V, ×4, 22.78, +1.2
Fe Fe Mn V Mn V V Mn Fe Fe Mn V, ×4, 22.83, +7.8
Fe V Fe V Mn V Fe Mn Mn V Mn Fe, ×4, 22.82, +8.4
Fe Fe Mn Fe Mn V V V Mn Fe Mn V, ×4, 22.78, +1.4
V V V V Mn Fe Fe Mn Mn Fe Mn Fe, ×4, 22.89, +8.2
V Fe Mn Fe Mn V V Fe Mn V Mn Fe, ×4, 22.77, +1.2
Mn V Mn Fe Fe Fe Fe V Mn V Mn V, ×4, 22.85, +7.7
Mn V Mn Fe V V V Fe Mn Fe Mn Fe, ×4, 22.86, +7.3
Mn Fe Mn V Fe V Fe V Mn V Mn Fe, ×4, 22.80, +7.8
Fe Mn Mn V Mn Fe V V V Fe Mn Fe, ×4, 22.86, +7.6
Fe V Mn V V Fe Mn Fe Mn V Mn Fe, ×4, 22.86, +7.9
Fe Mn V V Mn V Fe Fe Mn Fe Mn V, ×4, 22.80, +8.1
V V Mn Fe Mn V Fe Fe Mn V Mn Fe, ×4, 22.78, +1.3
V V Mn Fe Mn Fe Fe V Mn Fe Mn V, ×4, 22.80, +0.8
Fe Fe Mn V Mn Fe Mn V Mn Fe V V, ×4, 22.82, +7.6
V Fe Mn V Mn Fe Fe Fe Mn V Mn V, ×4, 22.77, +2.1
V Fe Mn V Mn V Fe V Mn Fe Mn Fe, ×4, 22.78, +1.2
V Fe V Fe Mn Fe Mn V Mn Fe Mn V, ×4, 22.85, +8.4
V V Mn Fe Mn Fe V Fe Mn Fe Mn V, ×4, 22.80, +0.6
Fe Mn V Fe Mn V Fe Mn V V Mn Fe, ×4, 22.89, +8.4
Mn V Mn V Mn Fe V V Mn Fe Fe Fe, ×4, 22.87, +8.4
Mn Fe Mn Fe Fe V Mn Fe Mn V V V, ×4, 22.85, +8.3
Mn V Mn Fe Mn Fe V V Mn Fe V Fe, ×4, 22.91, +8.4
V Fe Mn Fe Mn V Fe V Mn V Mn Fe, P-1, ×2, 22.77, +1.0
Fe Mn Mn V Mn Fe V Fe Fe V Mn V, ×4, 22.81, +7.6
Mn V Mn Fe Mn V Fe V Mn Fe Fe V, ×4, 22.82, +7.9
V Fe Mn Fe Mn Fe Mn V Mn V V Fe, ×4, 22.86, +7.4
V Mn Mn V Mn Fe Fe Fe V Fe Mn V, ×4, 22.84, +8.2

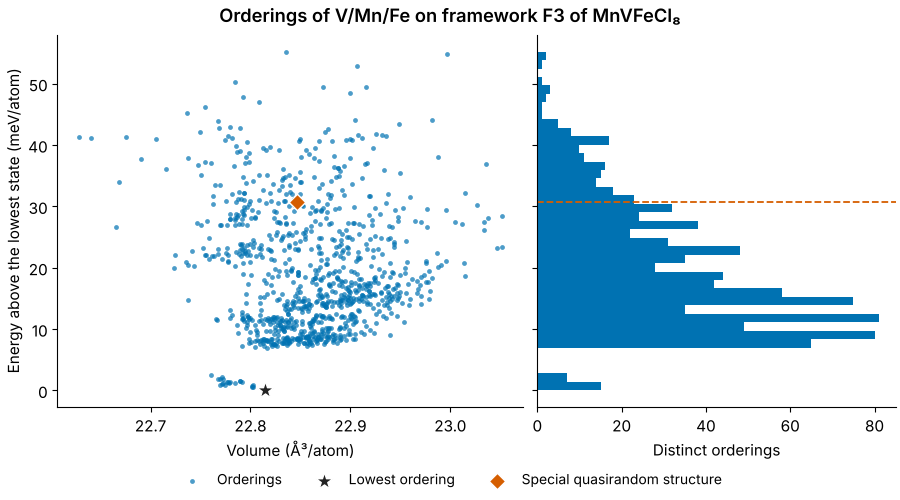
A sample of 957 orderings of V/Mn/Fe in the 44-atom cell of framework F3, weighted towards low energies, lies from +0.1 to +55.2 meV/atom once relaxed. The special quasirandom structure lies at +30.7.
